# The vibrations of Sr2Eu2MnMo12Pb7O36

The nominal charges in Sr2Eu2MnMo12Pb7O36 are Sr +2, Eu +2, Mn +2, Mo +4, Pb +2 and O -2. These are the harmonic vibrations of its low states, in a learned interatomic potential.

## S1, at 0.0 meV/atom

Harmonic phonons, in a supercell of 120 atoms: the mean frequency is 10.19 THz and the highest 22.59 THz.
At the few wave vectors tested for instability, no mode lies below 0.3i THz.
The zero-point energy is 63.2 meV/atom. The vibrational free energy is 31.4 meV/atom at 300 K and -189.6 at 900 K, with entropies of 2.57 and 5.54 k per atom.

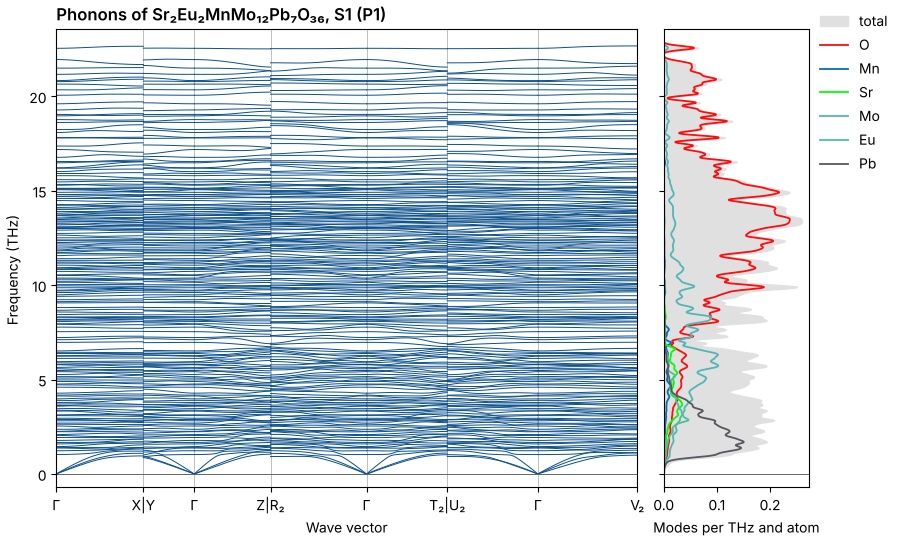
The phonon dispersion of S1, the lowest state, and its density of states by element, from finite displacements in a supercell of 960 atoms in the learned potential, with no splitting of longitudinal and transverse optical modes at Γ. No branch is imaginary. The top tenth of the frequency range, which ends near 22.7 THz, is 90% O by kinetic energy, and the lowest 15% of the modes are 63% Pb.

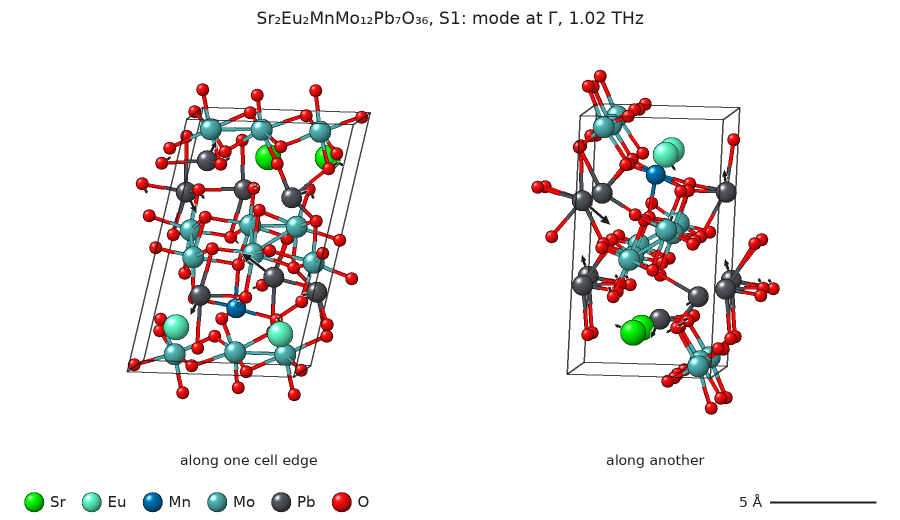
The lowest optical mode at Γ, in S1: 1.02 THz (34 cm⁻¹). By kinetic energy it is 90% Pb. The arrows give the atoms' displacements, much enlarged and seen along two edges of the cell. Those under 15% of the largest are left out.

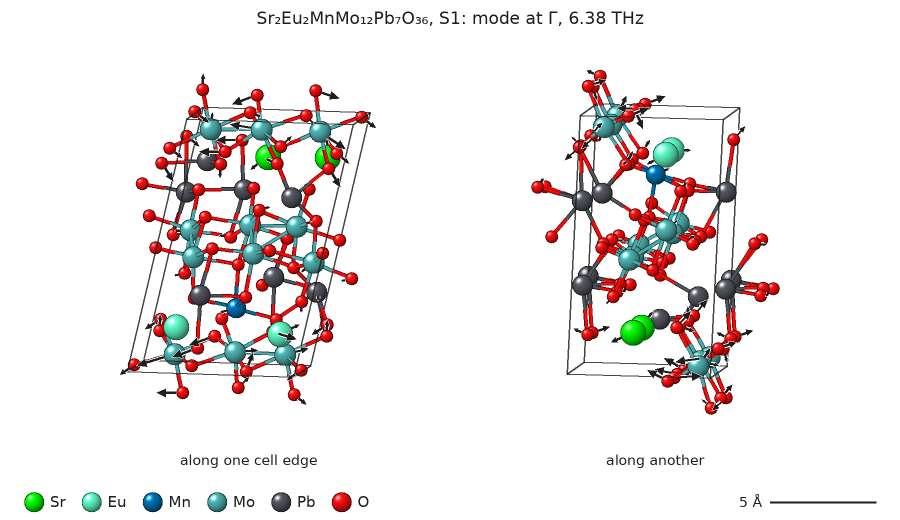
The mode at Γ in which Mo carries most of the motion, in S1: 6.38 THz (213 cm⁻¹). By kinetic energy it is 68% Mo and 20% O. The arrows give the atoms' displacements, much enlarged and seen along two edges of the cell. Those under 15% of the largest are left out.

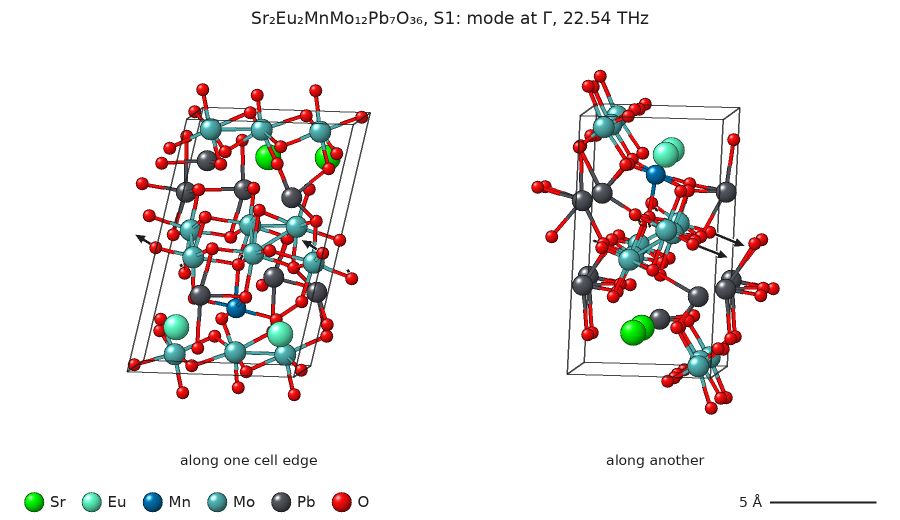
The highest mode at Γ, in S1: 22.54 THz (752 cm⁻¹). By kinetic energy it is 87% O and 13% Mo. The arrows give the atoms' displacements, much enlarged and seen along two edges of the cell. Those under 15% of the largest are left out.

## S6, at +2.7 meV/atom

Harmonic phonons, in a supercell of 120 atoms: the mean frequency is 10.25 THz and the highest 22.68 THz.
At the few wave vectors tested for instability, no mode lies below 0.3i THz.
The zero-point energy is 63.6 meV/atom. The vibrational free energy is 31.6 meV/atom at 300 K and -189.4 at 900 K, with entropies of 2.58 and 5.54 k per atom.

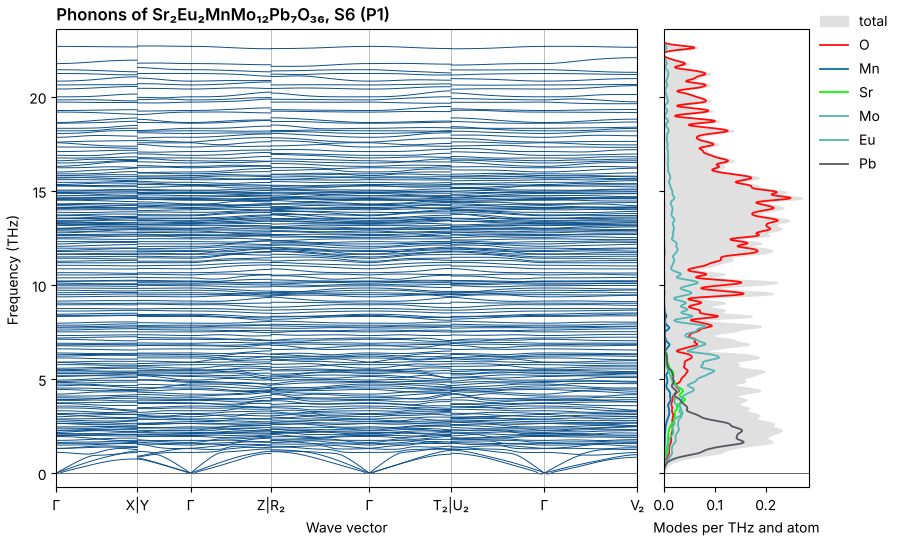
The phonon dispersion of S6, at +2.7 meV/atom, and its density of states by element, from finite displacements in a supercell of 480 atoms in the learned potential, with no splitting of longitudinal and transverse optical modes at Γ. No branch is imaginary by more than 0.1i THz. The top tenth of the frequency range, which ends near 22.7 THz, is 90% O by kinetic energy, and the lowest 15% of the modes are 61% Pb.

## S31, at +5.7 meV/atom

Harmonic phonons, in a supercell of 120 atoms: the mean frequency is 9.41 THz and the highest 21.06 THz.
At the few wave vectors tested for instability, no mode lies below 0.3i THz.
The zero-point energy is 58.4 meV/atom. The vibrational free energy is 24.0 meV/atom at 300 K and -208.4 at 900 K, with entropies of 2.76 and 5.77 k per atom.

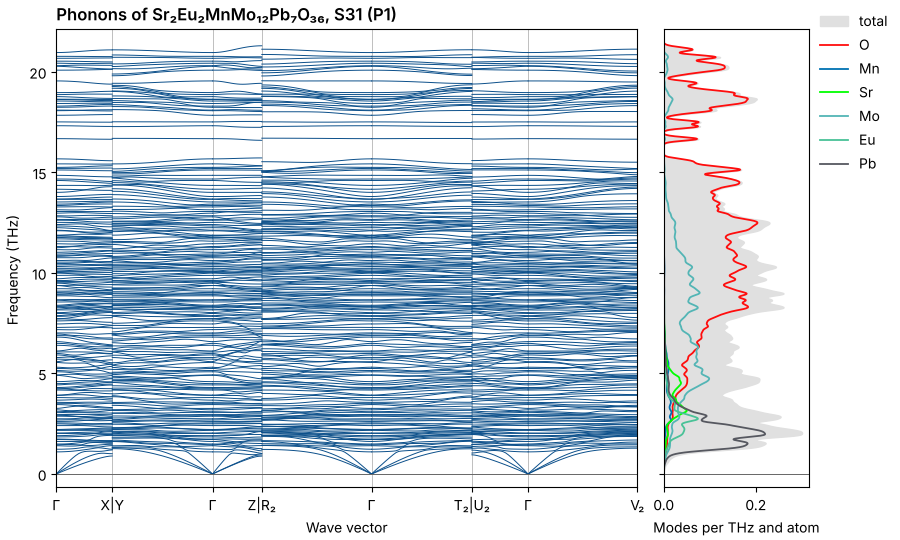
The phonon dispersion of S31, at +5.7 meV/atom, and its density of states by element, from finite displacements in a supercell of 960 atoms in the learned potential, with no splitting of longitudinal and transverse optical modes at Γ. No branch is imaginary. The top tenth of the frequency range, which ends near 21.3 THz, is 94% O by kinetic energy, and the lowest 15% of the modes are 65% Pb.
